# Infrared spectrum and reflectivity: NiH2BrN, polymorph S53

The nominal charges in NiH2BrN are Ni +2, H +1, Br -1 and N -3.

## The lines

A vibration absorbs infrared light if it moves charge. Its dipole p is the sum over the atoms of the Born charge times the mass-weighted eigenvector over the root of the mass. The modes are from r²SCAN+rVV10 with a Hubbard U of 4.32 eV on Ni and the Born charges from HSE06, both in our DFT code. A line's strength, averaged over directions, is 974.88 |p|² in km/mol of cells, with p in e/√amu. For the strongest, at 887 cm⁻¹ (Eu), that is 974.88 × 1.03623 = 1010.2 km/mol, or 252.5 for each of the cell's 4 formula units.

The log of the vibrations tells of the spins and the U.

| cm⁻¹ | µm | Symmetry | Strength (km/mol per formula unit) | Share of all (%) | Share along x, y, z (%) | Kinetic energy and motion |
| --- | --- | --- | --- | --- | --- | --- |
| 92.7 | 107.8 | Eu (⊥ c) | 38.7 | 4.3 | 50 50 0 | Br 78%, Ni 21% |
| 98.7 | 101.4 | A2u (∥ c) | 6.52 | 0.7 | 0 0 100 | Br 95% |
| 129.5 | 77.2 | Eu (⊥ c) | 68.2 | 7.7 | 50 50 0 | Br 55%, Ni 44% |
| 134.3 | 74.5 | A2u (∥ c) | 53.8 | 6.0 | 0 0 100 | Ni 55%, Br 41% |
| 169.5 | 59.0 | Eu (⊥ c) | 0.244 | 0.0 | 50 50 0 | Ni 67%, N 15% |
| 192.2 | 52.0 | A2u (∥ c) | 1.55 | 0.2 | 0 0 100 | N 46%, H 42%; shifts NH₂ groups |
| 476.1 | 21.0 | Eu (⊥ c) | 1.02 | 0.1 | 50 50 0 | N 86%; shifts NH₂ groups, stretching Ni–N |
| 561.8 | 17.8 | Eu (⊥ c) | 98.0 | 11.0 | 50 50 0 | N 59%, Ni 29%; shifts NH₂ groups, stretching Ni–N |
| 604.7 | 16.5 | A2u (∥ c) | 64.0 | 7.2 | 0 0 100 | H 60%, N 36%; turns NH₂ groups |
| 886.8 | 11.3 | Eu (⊥ c) | 253 | 28.3 | 50 50 0 | H 82%, N 18%; turns NH₂ groups |
| 1553.9 | 6.4 | Eu (⊥ c) | 68.3 | 7.7 | 50 50 0 | H 92%; bends NH₂ groups |
| 3456.7 | 2.9 | Eu (⊥ c) | 128 | 14.4 | 50 50 0 | H 96%; stretches N–H symmetrically |
| 3523.7 | 2.8 | A2u (∥ c) | 110 | 12.3 | 0 0 100 | H 92%; stretches N–H out of phase |

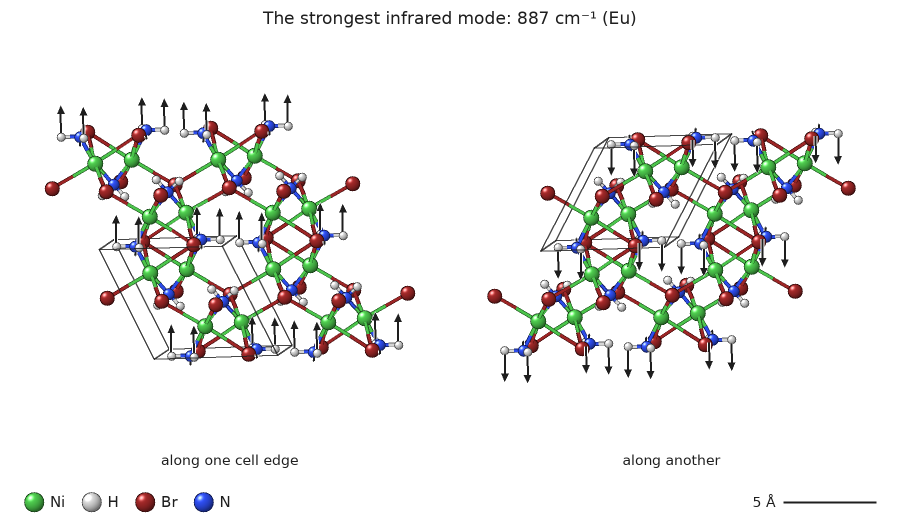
The strongest infrared mode of polymorph S53 of NiH2BrN, at 887 cm⁻¹ (Eu). Its kinetic energy and motion: H 82%, N 18%; turns NH₂ groups. One of its partners is drawn. The arrows give the atoms' displacements, much enlarged and seen along two edges of the cell. Those under 15% of the largest are left out.

## The spectrum

A line's oscillator tensor is S(αβ) = 4π(e²/4πε₀) p(α) p(β)/V, with e²/4πε₀ = 14.400 eV Å and V = 255.45 Å³, times 521.47² to put it in cm⁻². With ε∞, from the permittivity's run, in the last row:

| cm⁻¹ | S xx | yy | zz | yz | xz | xy |
| --- | --- | --- | --- | --- | --- | --- |
| 92.7 | 15312 | 15312 | 0 | 0 | 0 | 0 |
| 98.7 | 0 | 0 | 5154 | 0 | 0 | 0 |
| 129.5 | 26953 | 26953 | 0 | 0 | 0 | 0 |
| 134.3 | 0 | 0 | 42505 | 0 | 0 | 0 |
| 169.5 | 96 | 96 | 0 | 0 | 0 | 0 |
| 192.2 | 0 | 0 | 1225 | 0 | 0 | 0 |
| 476.1 | 404 | 404 | 0 | 0 | 0 | 0 |
| 561.8 | 38745 | 38745 | 0 | 0 | 0 | 0 |
| 604.7 | 0 | 0 | 50604 | 0 | 0 | 0 |
| 886.8 | 99804 | 99804 | 0 | 0 | 0 | 0 |
| 1553.9 | 27002 | 27002 | 0 | 0 | 0 | 0 |
| 3456.7 | 50640 | 50640 | 0 | 0 | 0 | 0 |
| 3523.7 | 0 | 0 | 86790 | 0 | 0 | 0 |
| ε∞ | 3.881 | 3.881 | 3.844 | 0.000 | 0.000 | 0.000 |

Each line is a damped oscillator, which adds S/(ω₀² − ω² − iγω) to ε∞. A harmonic calculation gives no γ, so for drawing and tabulating the curves it is set to 3 cm⁻¹ plus 2% of ω₀, which is a setting and not a result. The peaks' heights rest on that, and their areas don't. With the complex index N = √ε, the reflectivity at normal incidence is |(N − 1)/(N + 1)|² and the absorption coefficient is 4πω Im N, with ω in cm⁻¹. Where a line is strong enough for its longitudinal frequency to lie well above it compared with the damping, the real part of the permittivity along its polarisation is negative over much of the range between the two, so light of that polarisation is strongly reflected there (a reststrahlen band), with a peak reflectivity that depends on the assumed damping.

| cm⁻¹ | ε xx (real, imaginary) | ε yy (real, imaginary) | ε zz (real, imaginary) | Reflectivity along x, y, z (%) | Mean absorption (cm⁻¹) |
| --- | --- | --- | --- | --- | --- |
| 40 | 8.11, 0.09 | 8.11, 0.09 | 7.24, 0.05 | 23.1 23.1 21.0 | 6.74 |
| 80 | 13.50, 1.31 | 13.50, 1.31 | 9.20, 0.33 | 32.9 32.9 25.4 | 137 |
| 120 | 12.06, 3.23 | 12.06, 3.23 | 14.25, 2.26 | 31.6 31.6 34.1 | 614 |
| 160 | 0.27, 0.36 | 0.27, 0.36 | -1.76, 0.69 | 9.5 9.5 69.8 | 1306 |
| 200 | 2.52, 0.07 | 2.52, 0.07 | 1.57, 0.26 | 5.2 5.2 1.5 | 125 |
| 240 | 3.21, 0.03 | 3.21, 0.03 | 2.78, 0.05 | 8.0 8.0 6.2 | 32.1 |
| 280 | 3.55, 0.02 | 3.55, 0.02 | 3.22, 0.02 | 9.4 9.4 8.1 | 20.0 |
| 320 | 3.75, 0.01 | 3.75, 0.01 | 3.47, 0.02 | 10.2 10.2 9.1 | 16.0 |
| 360 | 3.89, 0.01 | 3.89, 0.01 | 3.63, 0.01 | 10.7 10.7 9.7 | 15.7 |
| 400 | 4.02, 0.02 | 4.02, 0.02 | 3.75, 0.01 | 11.2 11.2 10.2 | 18.9 |
| 440 | 4.16, 0.02 | 4.16, 0.02 | 3.87, 0.02 | 11.7 11.7 10.6 | 28.9 |
| 480 | 4.30, 0.09 | 4.30, 0.09 | 3.99, 0.02 | 12.2 12.2 11.1 | 99.3 |
| 520 | 4.75, 0.14 | 4.75, 0.14 | 4.19, 0.05 | 13.8 13.8 11.8 | 168 |
| 560 | 5.10, 4.59 | 5.10, 4.59 | 4.63, 0.16 | 23.3 23.3 13.4 | 4485 |
| 600 | 3.17, 0.17 | 3.17, 0.17 | 6.23, 4.00 | 7.9 7.9 23.4 | 2166 |
| 640 | 3.65, 0.05 | 3.65, 0.05 | 2.63, 0.24 | 9.8 9.8 5.7 | 271 |
| 680 | 3.85, 0.03 | 3.85, 0.03 | 3.22, 0.06 | 10.5 10.5 8.1 | 90.4 |
| 720 | 3.99, 0.03 | 3.99, 0.03 | 3.42, 0.02 | 11.1 11.1 8.9 | 66.9 |
| 760 | 4.15, 0.04 | 4.15, 0.04 | 3.53, 0.01 | 11.7 11.7 9.3 | 78.4 |
| 800 | 4.39, 0.08 | 4.39, 0.08 | 3.59, 0.01 | 12.5 12.5 9.6 | 138 |
| 840 | 4.92, 0.26 | 4.92, 0.26 | 3.63, 0.01 | 14.4 14.4 9.7 | 415 |
| 880 | 6.27, 3.83 | 6.27, 3.83 | 3.66, 0.00 | 23.1 23.1 9.8 | 5417 |
| 920 | 2.27, 0.48 | 2.27, 0.48 | 3.69, 0.00 | 4.6 4.6 9.9 | 1230 |
| 960 | 3.07, 0.11 | 3.07, 0.11 | 3.71, 0.00 | 7.5 7.5 10.0 | 252 |
| 1000 | 3.34, 0.05 | 3.34, 0.05 | 3.72, 0.00 | 8.6 8.6 10.1 | 110 |
| 1040 | 3.48, 0.03 | 3.48, 0.03 | 3.74, 0.00 | 9.1 9.1 10.1 | 63.6 |
| 1080 | 3.56, 0.02 | 3.56, 0.02 | 3.75, 0.00 | 9.4 9.4 10.2 | 42.8 |
| 1120 | 3.62, 0.01 | 3.62, 0.01 | 3.76, 0.00 | 9.7 9.7 10.2 | 31.8 |
| 1160 | 3.66, 0.01 | 3.66, 0.01 | 3.76, 0.00 | 9.8 9.8 10.2 | 25.3 |
| 1200 | 3.70, 0.01 | 3.70, 0.01 | 3.77, 0.00 | 10.0 10.0 10.3 | 21.4 |
| 1240 | 3.72, 0.01 | 3.72, 0.01 | 3.78, 0.00 | 10.1 10.1 10.3 | 19.1 |
| 1280 | 3.75, 0.01 | 3.75, 0.01 | 3.78, 0.00 | 10.2 10.2 10.3 | 18.2 |
| 1320 | 3.77, 0.01 | 3.77, 0.01 | 3.79, 0.00 | 10.2 10.2 10.3 | 18.6 |
| 1360 | 3.79, 0.01 | 3.79, 0.01 | 3.79, 0.00 | 10.3 10.3 10.3 | 21.0 |
| 1400 | 3.81, 0.01 | 3.81, 0.01 | 3.80, 0.00 | 10.4 10.4 10.3 | 27.0 |
| 1440 | 3.84, 0.01 | 3.84, 0.01 | 3.80, 0.00 | 10.5 10.5 10.4 | 41.9 |
| 1480 | 3.89, 0.03 | 3.89, 0.03 | 3.80, 0.00 | 10.7 10.7 10.4 | 87.8 |
| 1520 | 3.99, 0.10 | 3.99, 0.10 | 3.81, 0.00 | 11.1 11.1 10.4 | 335 |
| 1560 | 3.63, 0.45 | 3.63, 0.45 | 3.81, 0.00 | 9.9 9.9 10.4 | 1550 |
| 1600 | 3.63, 0.06 | 3.63, 0.06 | 3.81, 0.00 | 9.7 9.7 10.4 | 220 |
| 1640 | 3.71, 0.02 | 3.71, 0.02 | 3.81, 0.00 | 10.0 10.0 10.4 | 73.5 |
| 1680 | 3.74, 0.01 | 3.74, 0.01 | 3.82, 0.00 | 10.1 10.1 10.4 | 37.9 |
| 1720 | 3.76, 0.01 | 3.76, 0.01 | 3.82, 0.00 | 10.2 10.2 10.4 | 24.1 |
| 1760 | 3.78, 0.00 | 3.78, 0.00 | 3.82, 0.00 | 10.3 10.3 10.4 | 17.3 |
| 1800 | 3.79, 0.00 | 3.79, 0.00 | 3.82, 0.00 | 10.3 10.3 10.4 | 13.4 |
| 1840 | 3.80, 0.00 | 3.80, 0.00 | 3.82, 0.00 | 10.3 10.3 10.4 | 10.9 |
| 1880 | 3.80, 0.00 | 3.80, 0.00 | 3.82, 0.00 | 10.4 10.4 10.5 | 9.25 |
| 1920 | 3.81, 0.00 | 3.81, 0.00 | 3.83, 0.00 | 10.4 10.4 10.5 | 8.06 |
| 1960 | 3.81, 0.00 | 3.81, 0.00 | 3.83, 0.00 | 10.4 10.4 10.5 | 7.19 |
| 2000 | 3.82, 0.00 | 3.82, 0.00 | 3.83, 0.00 | 10.4 10.4 10.5 | 6.53 |
| 2040 | 3.82, 0.00 | 3.82, 0.00 | 3.83, 0.00 | 10.4 10.4 10.5 | 6.02 |
| 2080 | 3.83, 0.00 | 3.83, 0.00 | 3.83, 0.00 | 10.5 10.5 10.5 | 5.62 |
| 2120 | 3.83, 0.00 | 3.83, 0.00 | 3.83, 0.00 | 10.5 10.5 10.5 | 5.31 |
| 2160 | 3.83, 0.00 | 3.83, 0.00 | 3.83, 0.00 | 10.5 10.5 10.5 | 5.07 |
| 2200 | 3.83, 0.00 | 3.83, 0.00 | 3.83, 0.00 | 10.5 10.5 10.5 | 4.89 |
| 2240 | 3.84, 0.00 | 3.84, 0.00 | 3.84, 0.00 | 10.5 10.5 10.5 | 4.75 |
| 2280 | 3.84, 0.00 | 3.84, 0.00 | 3.84, 0.00 | 10.5 10.5 10.5 | 4.66 |
| 2320 | 3.84, 0.00 | 3.84, 0.00 | 3.84, 0.00 | 10.5 10.5 10.5 | 4.61 |
| 2360 | 3.84, 0.00 | 3.84, 0.00 | 3.84, 0.00 | 10.5 10.5 10.5 | 4.60 |
| 2400 | 3.85, 0.00 | 3.85, 0.00 | 3.84, 0.00 | 10.5 10.5 10.5 | 4.63 |
| 2440 | 3.85, 0.00 | 3.85, 0.00 | 3.84, 0.00 | 10.5 10.5 10.5 | 4.69 |
| 2480 | 3.85, 0.00 | 3.85, 0.00 | 3.84, 0.00 | 10.6 10.6 10.5 | 4.79 |
| 2520 | 3.85, 0.00 | 3.85, 0.00 | 3.84, 0.00 | 10.6 10.6 10.5 | 4.94 |
| 2560 | 3.85, 0.00 | 3.85, 0.00 | 3.84, 0.00 | 10.6 10.6 10.5 | 5.13 |
| 2600 | 3.86, 0.00 | 3.86, 0.00 | 3.84, 0.00 | 10.6 10.6 10.5 | 5.37 |
| 2640 | 3.86, 0.00 | 3.86, 0.00 | 3.85, 0.00 | 10.6 10.6 10.5 | 5.68 |
| 2680 | 3.86, 0.00 | 3.86, 0.00 | 3.85, 0.00 | 10.6 10.6 10.5 | 6.05 |
| 2720 | 3.86, 0.00 | 3.86, 0.00 | 3.85, 0.00 | 10.6 10.6 10.5 | 6.51 |
| 2760 | 3.86, 0.00 | 3.86, 0.00 | 3.85, 0.00 | 10.6 10.6 10.5 | 7.06 |
| 2800 | 3.86, 0.00 | 3.86, 0.00 | 3.85, 0.00 | 10.6 10.6 10.6 | 7.74 |
| 2840 | 3.86, 0.00 | 3.86, 0.00 | 3.85, 0.00 | 10.6 10.6 10.6 | 8.58 |
| 2880 | 3.87, 0.00 | 3.87, 0.00 | 3.85, 0.00 | 10.6 10.6 10.6 | 9.60 |
| 2920 | 3.87, 0.00 | 3.87, 0.00 | 3.85, 0.00 | 10.6 10.6 10.6 | 10.9 |
| 2960 | 3.87, 0.00 | 3.87, 0.00 | 3.86, 0.00 | 10.6 10.6 10.6 | 12.5 |
| 3000 | 3.87, 0.00 | 3.87, 0.00 | 3.86, 0.00 | 10.6 10.6 10.6 | 14.5 |
| 3040 | 3.87, 0.00 | 3.87, 0.00 | 3.86, 0.00 | 10.6 10.6 10.6 | 17.2 |
| 3080 | 3.88, 0.00 | 3.88, 0.00 | 3.86, 0.00 | 10.7 10.7 10.6 | 20.8 |
| 3120 | 3.88, 0.00 | 3.88, 0.00 | 3.87, 0.00 | 10.7 10.7 10.6 | 25.6 |
| 3160 | 3.88, 0.00 | 3.88, 0.00 | 3.87, 0.00 | 10.7 10.7 10.6 | 32.4 |
| 3200 | 3.89, 0.00 | 3.89, 0.00 | 3.87, 0.00 | 10.7 10.7 10.6 | 42.3 |
| 3240 | 3.89, 0.01 | 3.89, 0.01 | 3.88, 0.01 | 10.7 10.7 10.7 | 57.8 |
| 3280 | 3.90, 0.01 | 3.90, 0.01 | 3.89, 0.01 | 10.7 10.7 10.7 | 83.6 |
| 3320 | 3.91, 0.01 | 3.91, 0.01 | 3.90, 0.01 | 10.8 10.8 10.7 | 131 |
| 3360 | 3.93, 0.02 | 3.93, 0.02 | 3.91, 0.02 | 10.8 10.8 10.8 | 235 |
| 3400 | 3.95, 0.06 | 3.95, 0.06 | 3.93, 0.03 | 10.9 10.9 10.8 | 519 |
| 3440 | 3.94, 0.17 | 3.94, 0.17 | 3.96, 0.05 | 10.9 10.9 11.0 | 1415 |
| 3480 | 3.77, 0.14 | 3.77, 0.14 | 4.00, 0.14 | 10.3 10.3 11.1 | 1580 |
| 3520 | 3.78, 0.05 | 3.78, 0.05 | 3.87, 0.33 | 10.3 10.3 10.7 | 1621 |
| 3560 | 3.80, 0.02 | 3.80, 0.02 | 3.67, 0.17 | 10.4 10.4 9.9 | 826 |
| 3600 | 3.82, 0.01 | 3.82, 0.01 | 3.71, 0.06 | 10.4 10.4 10.0 | 340 |
| 3640 | 3.83, 0.01 | 3.83, 0.01 | 3.74, 0.03 | 10.5 10.5 10.1 | 179 |
| 3680 | 3.83, 0.01 | 3.83, 0.01 | 3.76, 0.02 | 10.5 10.5 10.2 | 111 |
| 3720 | 3.84, 0.00 | 3.84, 0.00 | 3.78, 0.01 | 10.5 10.5 10.3 | 75.8 |
| 3760 | 3.84, 0.00 | 3.84, 0.00 | 3.79, 0.01 | 10.5 10.5 10.3 | 55.4 |
| 3800 | 3.85, 0.00 | 3.85, 0.00 | 3.80, 0.01 | 10.5 10.5 10.3 | 42.4 |
| 3840 | 3.85, 0.00 | 3.85, 0.00 | 3.80, 0.00 | 10.5 10.5 10.4 | 33.6 |
| 3880 | 3.85, 0.00 | 3.85, 0.00 | 3.81, 0.00 | 10.5 10.5 10.4 | 27.4 |
| 3920 | 3.85, 0.00 | 3.85, 0.00 | 3.81, 0.00 | 10.6 10.6 10.4 | 22.8 |
| 3960 | 3.85, 0.00 | 3.85, 0.00 | 3.81, 0.00 | 10.6 10.6 10.4 | 19.4 |
| 4000 | 3.85, 0.00 | 3.85, 0.00 | 3.81, 0.00 | 10.6 10.6 10.4 | 16.7 |
| 4040 | 3.86, 0.00 | 3.86, 0.00 | 3.82, 0.00 | 10.6 10.6 10.4 | 14.5 |
| 4080 | 3.86, 0.00 | 3.86, 0.00 | 3.82, 0.00 | 10.6 10.6 10.4 | 12.8 |

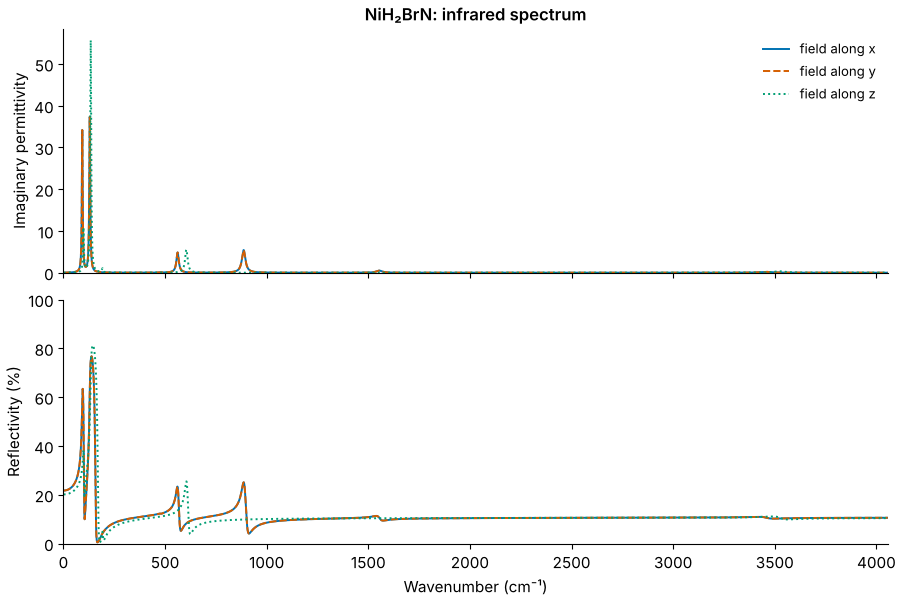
The imaginary permittivity (top) and the reflectivity at normal incidence (bottom) of polymorph S53 of NiH2BrN, for light polarised along each Cartesian axis. Each line has an assumed width of 3 cm⁻¹ plus 2% of its frequency.

Without damping, the widest bands of negative permittivity are 130–158 cm⁻¹ along x and y; 135–170 cm⁻¹ along z.

## Error bars

The whole strength is 891 ± 1 km/mol per formula unit. Worked out again, it changes by 0.3 with the field's response from the other k-mesh.

The error bars are numerical, and rounded up. They leave out the functional's own error, which is usually the larger, and all effects of temperature.

## Limits

Widths are assumed. Overtones, combinations, free carriers and the shifts that a powder's grains cause are left out.
